# Raman spectra of a single crystal: TbPrHf2F14, polymorph S42

The nominal charges in TbPrHf2F14 are Tb +3, Pr +3, Hf +4 and F -1.

The modes are from r²SCAN+rVV10, and the response to a field from r²SCAN, in our DFT code. The log of the vibrations tells of the 4f electrons.

A single crystal shows a mode's Raman tensor entry by entry. With the laser polarised along i and the analyser along j, a line's area goes as the square of the entry ij, summed over a degenerate mode's partners, times (ν₀ − ν)⁴ (n + 1)/ν, as in a powder. So turning the crystal sorts the lines by symmetry. The tensors are those calculated for the Raman spectrum, in the Cartesian axes of the relaxed cell, and are printed in its log.

The largest area is that of the mode at 619 cm⁻¹ (A) in the geometry zz, where the squared entry is 1.0123 Å⁴/amu. With that as 100, at 532 nm and 300 K, the areas are:

| cm⁻¹ | Symmetry | xx | yy | zz | yz | xz | xy |
| --- | --- | --- | --- | --- | --- | --- | --- |
| 43.3 | A | 34.9 | 19.6 | 4.2 | 0.0 | 7.2 | 0.0 |
| 61.8 | B | 0.0 | 0.0 | 0.0 | 0.7 | 0.0 | 1.8 |
| 66.5 | A | 18.7 | 0.2 | 3.2 | 0.0 | 1.2 | 0.0 |
| 73.8 | A | 15.6 | 0.7 | 0.0 | 0.0 | 0.4 | 0.0 |
| 79.7 | B | 0.0 | 0.0 | 0.0 | 9.7 | 0.0 | 0.9 |
| 83.0 | A | 1.4 | 0.6 | 0.0 | 0.0 | 0.2 | 0.0 |
| 88.3 | B | 0.0 | 0.0 | 0.0 | 12.9 | 0.0 | 1.7 |
| 96.6 | B | 0.0 | 0.0 | 0.0 | 0.2 | 0.0 | 24.8 |
| 100.4 | A | 1.6 | 1.3 | 0.4 | 0.0 | 0.0 | 0.0 |
| 106.1 | A | 0.6 | 11.1 | 5.7 | 0.0 | 1.8 | 0.0 |
| 106.1 | B | 0.0 | 0.0 | 0.0 | 7.7 | 0.0 | 5.6 |
| 113.5 | B | 0.0 | 0.0 | 0.0 | 2.0 | 0.0 | 0.0 |
| 116.6 | A | 0.0 | 0.2 | 1.4 | 0.0 | 0.0 | 0.0 |
| 121.0 | B | 0.0 | 0.0 | 0.0 | 0.5 | 0.0 | 1.1 |
| 129.4 | B | 0.0 | 0.0 | 0.0 | 0.0 | 0.0 | 1.0 |
| 130.4 | A | 0.5 | 1.9 | 1.4 | 0.0 | 0.0 | 0.0 |
| 136.2 | A | 1.4 | 3.1 | 6.3 | 0.0 | 0.4 | 0.0 |
| 137.2 | B | 0.0 | 0.0 | 0.0 | 0.0 | 0.0 | 0.1 |
| 139.3 | B | 0.0 | 0.0 | 0.0 | 12.4 | 0.0 | 0.4 |
| 142.9 | B | 0.0 | 0.0 | 0.0 | 1.7 | 0.0 | 0.1 |
| 143.2 | A | 0.2 | 11.9 | 0.1 | 0.0 | 0.3 | 0.0 |
| 149.3 | A | 2.8 | 0.2 | 3.7 | 0.0 | 0.3 | 0.0 |
| 154.3 | B | 0.0 | 0.0 | 0.0 | 3.4 | 0.0 | 4.3 |
| 155.5 | A | 0.0 | 2.8 | 13.1 | 0.0 | 7.8 | 0.0 |
| 159.1 | B | 0.0 | 0.0 | 0.0 | 1.6 | 0.0 | 0.0 |
| 161.6 | A | 5.7 | 0.0 | 1.5 | 0.0 | 1.2 | 0.0 |
| 162.5 | A | 1.3 | 0.7 | 6.3 | 0.0 | 0.7 | 0.0 |
| 163.8 | B | 0.0 | 0.0 | 0.0 | 0.1 | 0.0 | 0.0 |
| 168.1 | B | 0.0 | 0.0 | 0.0 | 2.6 | 0.0 | 1.8 |
| 172.3 | A | 17.0 | 1.6 | 0.2 | 0.0 | 2.7 | 0.0 |
| 174.2 | B | 0.0 | 0.0 | 0.0 | 3.7 | 0.0 | 3.0 |
| 178.1 | A | 0.0 | 3.7 | 4.6 | 0.0 | 0.3 | 0.0 |
| 184.0 | A | 12.7 | 2.6 | 5.5 | 0.0 | 0.0 | 0.0 |
| 186.5 | B | 0.0 | 0.0 | 0.0 | 0.1 | 0.0 | 0.2 |
| 192.0 | A | 0.6 | 0.3 | 2.1 | 0.0 | 1.6 | 0.0 |
| 196.4 | B | 0.0 | 0.0 | 0.0 | 0.1 | 0.0 | 0.1 |
| 197.8 | A | 1.4 | 8.7 | 5.1 | 0.0 | 0.0 | 0.0 |
| 201.0 | B | 0.0 | 0.0 | 0.0 | 0.1 | 0.0 | 0.9 |
| 203.7 | B | 0.0 | 0.0 | 0.0 | 1.7 | 0.0 | 0.1 |
| 204.5 | A | 12.2 | 15.5 | 5.5 | 0.0 | 0.6 | 0.0 |
| 211.3 | B | 0.0 | 0.0 | 0.0 | 0.3 | 0.0 | 0.0 |
| 212.9 | A | 42.4 | 61.4 | 11.2 | 0.0 | 3.1 | 0.0 |
| 214.6 | A | 1.8 | 8.7 | 0.1 | 0.0 | 2.3 | 0.0 |
| 217.2 | B | 0.0 | 0.0 | 0.0 | 0.5 | 0.0 | 2.7 |
| 225.3 | A | 6.1 | 0.0 | 0.0 | 0.0 | 0.3 | 0.0 |
| 226.9 | B | 0.0 | 0.0 | 0.0 | 0.0 | 0.0 | 1.1 |
| 231.1 | B | 0.0 | 0.0 | 0.0 | 20.9 | 0.0 | 0.3 |
| 233.1 | A | 19.5 | 9.8 | 5.0 | 0.0 | 1.1 | 0.0 |
| 240.8 | B | 0.0 | 0.0 | 0.0 | 3.7 | 0.0 | 0.0 |
| 243.2 | B | 0.0 | 0.0 | 0.0 | 18.3 | 0.0 | 1.3 |
| 244.7 | A | 14.9 | 27.0 | 14.6 | 0.0 | 5.6 | 0.0 |
| 259.6 | B | 0.0 | 0.0 | 0.0 | 0.9 | 0.0 | 0.2 |
| 260.2 | A | 5.7 | 0.4 | 1.7 | 0.0 | 0.1 | 0.0 |
| 263.9 | A | 0.5 | 4.5 | 7.3 | 0.0 | 0.4 | 0.0 |
| 267.8 | B | 0.0 | 0.0 | 0.0 | 11.2 | 0.0 | 8.2 |
| 268.0 | A | 14.4 | 0.0 | 17.0 | 0.0 | 0.9 | 0.0 |
| 273.3 | B | 0.0 | 0.0 | 0.0 | 0.0 | 0.0 | 0.1 |
| 281.4 | B | 0.0 | 0.0 | 0.0 | 0.2 | 0.0 | 0.1 |
| 286.9 | A | 0.0 | 10.5 | 0.8 | 0.0 | 42.7 | 0.0 |
| 294.4 | B | 0.0 | 0.0 | 0.0 | 1.5 | 0.0 | 5.5 |
| 300.4 | A | 0.3 | 0.0 | 0.0 | 0.0 | 1.0 | 0.0 |
| 305.8 | A | 67.5 | 22.5 | 10.0 | 0.0 | 0.6 | 0.0 |
| 307.1 | B | 0.0 | 0.0 | 0.0 | 4.7 | 0.0 | 2.2 |
| 313.2 | A | 54.2 | 8.8 | 28.3 | 0.0 | 0.0 | 0.0 |
| 319.7 | A | 0.1 | 0.0 | 0.2 | 0.0 | 0.5 | 0.0 |
| 320.7 | B | 0.0 | 0.0 | 0.0 | 0.3 | 0.0 | 0.2 |
| 328.6 | B | 0.0 | 0.0 | 0.0 | 0.1 | 0.0 | 6.7 |
| 329.1 | A | 0.1 | 0.0 | 0.0 | 0.0 | 0.3 | 0.0 |
| 332.4 | B | 0.0 | 0.0 | 0.0 | 0.2 | 0.0 | 0.7 |
| 342.6 | A | 0.1 | 2.2 | 5.9 | 0.0 | 0.1 | 0.0 |
| 342.7 | B | 0.0 | 0.0 | 0.0 | 0.0 | 0.0 | 8.0 |
| 349.0 | A | 3.8 | 2.8 | 33.2 | 0.0 | 1.5 | 0.0 |
| 350.4 | B | 0.0 | 0.0 | 0.0 | 0.7 | 0.0 | 1.6 |
| 352.8 | A | 1.8 | 1.4 | 0.4 | 0.0 | 0.9 | 0.0 |
| 357.3 | A | 17.1 | 0.0 | 15.5 | 0.0 | 2.0 | 0.0 |
| 363.7 | A | 12.7 | 10.0 | 26.0 | 0.0 | 2.1 | 0.0 |
| 365.9 | B | 0.0 | 0.0 | 0.0 | 3.0 | 0.0 | 11.8 |
| 381.4 | B | 0.0 | 0.0 | 0.0 | 0.0 | 0.0 | 0.0 |
| 385.9 | A | 3.1 | 96.4 | 11.4 | 0.0 | 21.2 | 0.0 |
| 390.1 | A | 2.7 | 1.9 | 0.6 | 0.0 | 0.0 | 0.0 |
| 392.2 | B | 0.0 | 0.0 | 0.0 | 7.8 | 0.0 | 0.3 |
| 411.2 | A | 0.6 | 17.6 | 3.3 | 0.0 | 2.1 | 0.0 |
| 414.6 | B | 0.0 | 0.0 | 0.0 | 0.2 | 0.0 | 0.7 |
| 426.2 | A | 6.1 | 30.5 | 9.7 | 0.0 | 5.3 | 0.0 |
| 430.9 | B | 0.0 | 0.0 | 0.0 | 12.1 | 0.0 | 11.9 |
| 434.8 | A | 2.2 | 34.7 | 7.4 | 0.0 | 2.1 | 0.0 |
| 440.3 | A | 0.2 | 3.2 | 1.7 | 0.0 | 0.0 | 0.0 |
| 440.3 | B | 0.0 | 0.0 | 0.0 | 19.8 | 0.0 | 13.4 |
| 442.7 | B | 0.0 | 0.0 | 0.0 | 3.4 | 0.0 | 9.0 |
| 445.2 | B | 0.0 | 0.0 | 0.0 | 0.6 | 0.0 | 2.9 |
| 447.4 | A | 16.2 | 4.8 | 14.3 | 0.0 | 0.2 | 0.0 |
| 453.5 | A | 1.2 | 0.3 | 1.7 | 0.0 | 0.8 | 0.0 |
| 461.6 | B | 0.0 | 0.0 | 0.0 | 1.7 | 0.0 | 0.8 |
| 472.8 | B | 0.0 | 0.0 | 0.0 | 0.1 | 0.0 | 0.0 |
| 479.4 | A | 47.1 | 3.5 | 3.8 | 0.0 | 1.2 | 0.0 |
| 490.5 | B | 0.0 | 0.0 | 0.0 | 9.5 | 0.0 | 1.1 |
| 500.7 | A | 1.6 | 0.8 | 0.2 | 0.0 | 8.4 | 0.0 |
| 506.7 | A | 0.0 | 0.3 | 0.2 | 0.0 | 18.1 | 0.0 |
| 558.5 | A | 0.0 | 0.0 | 0.1 | 0.0 | 0.6 | 0.0 |
| 560.5 | B | 0.0 | 0.0 | 0.0 | 0.2 | 0.0 | 0.1 |
| 579.5 | B | 0.0 | 0.0 | 0.0 | 1.0 | 0.0 | 0.1 |
| 608.7 | B | 0.0 | 0.0 | 0.0 | 0.0 | 0.0 | 0.1 |
| 619.4 | A | 83.5 | 76.4 | 100.0 | 0.0 | 0.2 | 0.0 |
| 629.0 | B | 0.0 | 0.0 | 0.0 | 0.6 | 0.0 | 0.2 |
| 634.6 | A | 4.4 | 3.1 | 2.9 | 0.0 | 0.1 | 0.0 |

The polar modes' values are for transverse waves, and a geometry that makes a longitudinal or an oblique wave would shift them.

The Raman tensors are static ones, which hold for a laser well below the crystal's electronic transitions. The laser's 2.33 eV is 5.29 eV below the smallest calculated gap. The 4f levels of Pr and Tb are in the core, so the gaps and the tensors leave out their transitions. Any that lie near or below the laser's energy could add resonance, luminescence or electronic Raman lines to a measured spectrum.

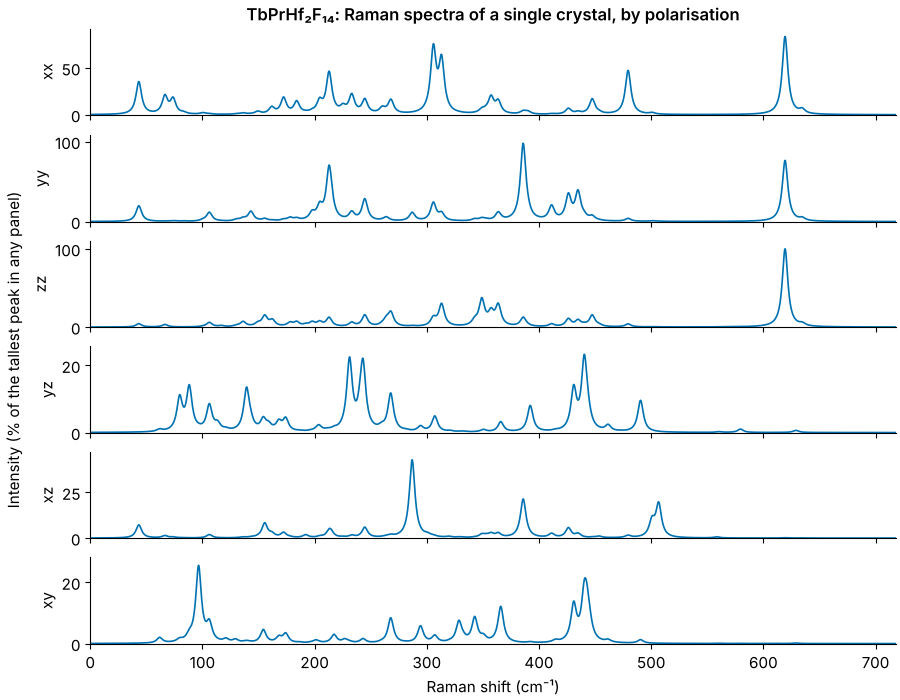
The Raman spectra of a single crystal of polymorph S42 of TbPrHf2F14 at 532 nm and 300 K, with resonance left out. Each panel's two letters are the Cartesian axes along which the incoming and the scattered light are polarised, and each has its own scale. Lines are drawn 6 cm⁻¹ wide.
